# Growing a film: the amorphous limit and substrates: KV12Ag2Au9O36, polymorph S420

The nominal charges in KV12Ag2Au9O36 are K +1, V +5, Ag +1, Au +1 and O -2.

Five copies of S1, of 120 atoms each, were melted in the learned potential at 2500 K, which is superheated and no melting point, and held there for 8 ps. Each liquid was relaxed as it stood, and also cooled from 1875 to 500 K at 43 K/ps and then relaxed.

To melt it, the crystal was expanded and heated in steps. The slowest element's mean square displacement in each step, as the median of the five, and then in each held liquid over its second half:
```
1200 K  0.51 Å²
1600 K  2.16 Å²
2000 K  3.24 Å²
2500 K  6.65 Å²
in the liquids: 11.8 6.9 2.9 11.0 10.4 Å²
```

Energies in meV/atom at 0 K. Strongest Bragg peak (S1 has 0.97; above 0.5 not counted as a glass). Share of the nominal anions bonded to another one.
```
melt  quench   E - E(S1)  V/V(S1)  Bragg peak  paired anions
   1  at once     +126.2     1.19        0.13           0.03
   2  at once      +84.6     1.10        0.13           0.00
   3  at once      +83.7     1.13        0.16           0.03
   4  at once      +82.2     1.15        0.12           0.03
   5  at once     +105.3     1.09        0.16           0.00
   1  cooled       +70.2     1.16        0.13           0.03
   2  cooled       +64.9     1.10        0.11           0.00
   3  cooled       +72.4     1.16        0.14           0.03
   4  cooled       +66.8     1.15        0.21           0.03
   5  cooled       +63.1     1.13        0.14           0.03
at once: 5 glasses, lowest +82.2, mean +96.4, standard deviation 19.2
cooled: 5 glasses, lowest +63.1, mean +67.5, standard deviation 3.8
```

The samples are small and were cooled in picoseconds, so a real amorphous film would lie lower, and the limit is an upper bound. The standard deviation is between melts, and leaves out the error of the potential. Only lattices were compared, with nothing calculated of the interface or of reactions at it. Matches in large cells often arise by chance.

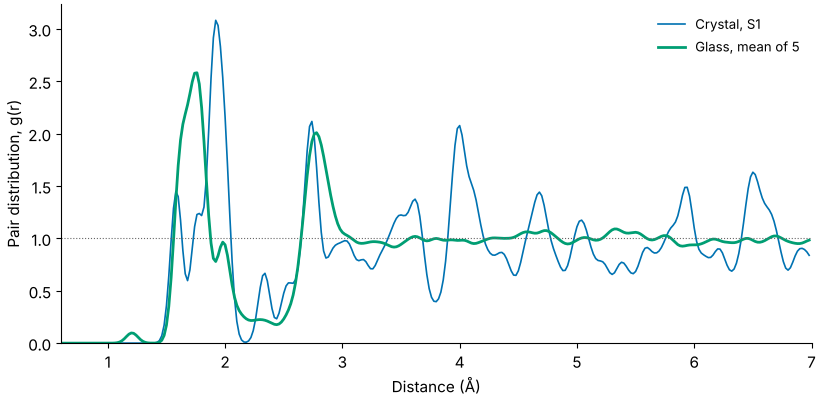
The pair distribution of all atoms in S1 and in the cooled glasses, broadened by 0.05 Å.

Each close polymorph's matches follow. Planes are indexed in the conventional cell on the first line, and a positive strain stretches the film.

```
S420: P1, a b c 8.767 9.452 13.372, angles 71.2 89.8 62.5, from DFT
substrate  face        film plane  cells, film:substrate  area (Å²)  film's strains (%)
Cu         (1 1 1)     (0 1 1)                      1:20      109.8  -0.48 -2.94
BaF2       (0 0 1)     (0 1 1)                       1:6      114.1  +0.93 -0.59
KCl        (0 0 1)     (0 1 0)                       1:6      116.5  +0.53 -1.19
MgO        (1 1 1)     (0 1 1)                      1:15      113.8  +1.34 -1.17
LiNbO3     (0 0 0 1)   (0 1 1)                       1:5      113.3  +1.09 -1.41
LiF        (0 0 1)     (0 1 1)                      1:15      118.6  +2.94 +1.39
substrates that match: 6 of 29
```

```
S529: P1, a b c 8.475 9.573 13.461, angles 70.4 89.4 63.8, from DFT
substrate  face        film plane  cells, film:substrate  area (Å²)  film's strains (%)
MgO        (0 0 1)     (0 0 1)                       1:8       70.1  -1.20 -2.51
BaF2       (0 0 1)     (0 0 1)                       1:4       76.0  +2.89 +1.53
substrates that match: 2 of 29
```

```
S297: P1, a b c 8.474 9.411 13.342, angles 107.7 90.3 116.6, from DFT
substrate  face        film plane  cells, film:substrate  area (Å²)  film's strains (%)
MgO        (0 0 1)     (0 0 1)                       1:8       70.1  -0.49 -1.23
InP        (0 0 1)     (0 0 1)                       1:4       69.3  -1.06 -1.80
BaF2       (0 0 1)     (0 1 -1)                      1:6      114.1  +2.91 -0.19
substrates that match: 3 of 29
```

```
S374: P1, a b c 8.454 9.412 13.272, angles 71.6 89.1 63.7, from DFT
substrate  face        film plane  cells, film:substrate  area (Å²)  film's strains (%)
MgO        (0 0 1)     (0 0 1)                       1:8       70.1  -0.52 -1.19
InP        (0 0 1)     (0 0 1)                       1:4       69.3  -1.09 -1.76
substrates that match: 2 of 29
```

```
S401: P1, a b c 8.345 9.445 13.320, angles 107.7 90.5 116.1, from DFT
substrate  face        film plane  cells, film:substrate  area (Å²)  film's strains (%)
MgO        (0 0 1)     (0 0 1)                       1:8       70.1  +0.34 -1.25
InP        (0 0 1)     (0 0 1)                       1:4       69.3  -0.24 -1.82
Al2O3      (1 1 -2 0)  (0 1 0)                       1:3      106.6  -1.29 -2.82
substrates that match: 3 of 29
```

```
F2: C2/m, a b c 12.577 3.635 12.797, angles 90.0 98.5 90.0, from DFT, at this ordering's positions with shared sites taken as one
substrate  face        film plane  cells, film:substrate  area (Å²)  film's strains (%)
InP        (1 1 1)     (1 0 0)                       2:6       90.0  -0.84 -2.42
Pt         (1 1 1)     (1 0 0)                      2:14       93.6  +1.09 -0.52
MgF2       (1 1 0)     (1 0 -1)                      2:6      118.1  +0.65 -2.55
substrates that match: 3 of 29
```

```
S5: P1, a b c 7.492 9.847 12.870, angles 100.6 97.9 104.9, from DFT
substrates that match: 0 of 29
```

```
S4: P1, a b c 7.444 9.777 12.877, angles 100.0 97.1 104.1, from DFT
substrates that match: 0 of 29
```

```
S6: P1, a b c 7.436 9.765 13.112, angles 103.1 97.9 104.0, from DFT
substrates that match: 0 of 29
```

```
F3: P1, a b c 7.403 9.665 12.954, angles 102.8 96.8 103.0, from DFT, at this ordering's positions with shared sites taken as one
substrates that match: 0 of 29
```

```
S7: P1, a b c 7.438 9.807 13.175, angles 103.3 98.2 104.3, from DFT
substrates that match: 0 of 29
```

```
S8: P1, a b c 7.483 9.643 13.163, angles 102.5 98.7 103.2, from DFT
substrate  face        film plane  cells, film:substrate  area (Å²)  film's strains (%)
Cu         (1 1 1)     (0 1 0)                      1:18       98.8  +2.71 -1.17
substrates that match: 1 of 29
```

Those substrates' conventional cells, in Å, as relaxed in r²SCAN+rVV10:
```
Cu       Fm-3m     3.561 3.561 3.561
BaF2     Fm-3m     6.166 6.166 6.166
KCl      Fm-3m     6.230 6.230 6.230
MgO      Fm-3m     4.187 4.187 4.187
LiNbO3   R3c       5.115 5.115 13.844
LiF      Fm-3m     3.977 3.977 3.977
InP      F-43m     5.887 5.887 5.887
Al2O3    R-3c      4.750 4.750 12.962
Pt       Fm-3m     3.929 3.929 3.929
MgF2     P4_2/mnm  4.595 4.595 3.030
ZnO      P6_3mc    3.231 3.231 5.201
```
